# The search for the structures of Na2Li3In2Cu3Ag2Sn4S2O12

The nominal charges in Na2Li3In2Cu3Ag2Sn4S2O12 are Na +1, Li +1, In +1, Cu +1, Ag +1, Sn +4, S -2 and O -2. A search relaxed 35710 starts, in cells of up to 60 atoms, and found 5101 distinct states, numbered from the lowest. These energies come from a learned interatomic potential, not from DFT, and are for static structures at zero pressure. They are in meV per atom above the lowest state. A structure is given by its space group, its conventional cell in Å and degrees, and one atom of each site, with its Wyckoff position and fractional coordinates. Wave vectors and meshes refer to the primitive cell that was calculated, which isn't always the one printed. An atom's neighbours are those within 1.2 times the distance of its nearest, with each distance scaled by the two atoms' covalent radii, and any within the sum of those radii.

## The course of the search

Of the states, 12 lie within 5 meV/atom of the lowest, 43 within 10, 564 within 25, 1454 within 50 and 2900 within 100. After the first search, 3 more lineages each began from starts of their own, and then all were merged. Before the merger the first search ended at +58.5 meV/atom, and the others at +48.5, +0.5 and +6.7. No start reached the lowest state directly: it came from changing or reordering another, so a lower state may well exist. Within 50 meV/atom of it, starts reached 1448 states, 1172 of them only once and 48 twice. By the Chao1 estimate about 14004 more in that range were missed.

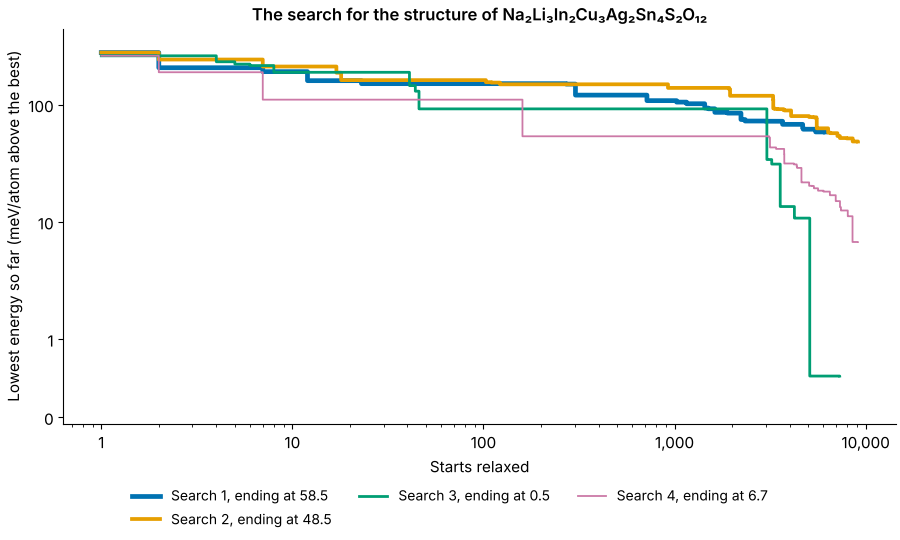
The lowest energy against the number of starts in 4 independent searches, which ended at 58.5, 48.5, 0.5 and 6.7 meV/atom above the lowest state. They were then merged, and 3,960 more starts, not shown, found nothing lower. The energy axis is linear up to 1 meV/atom and logarithmic above.

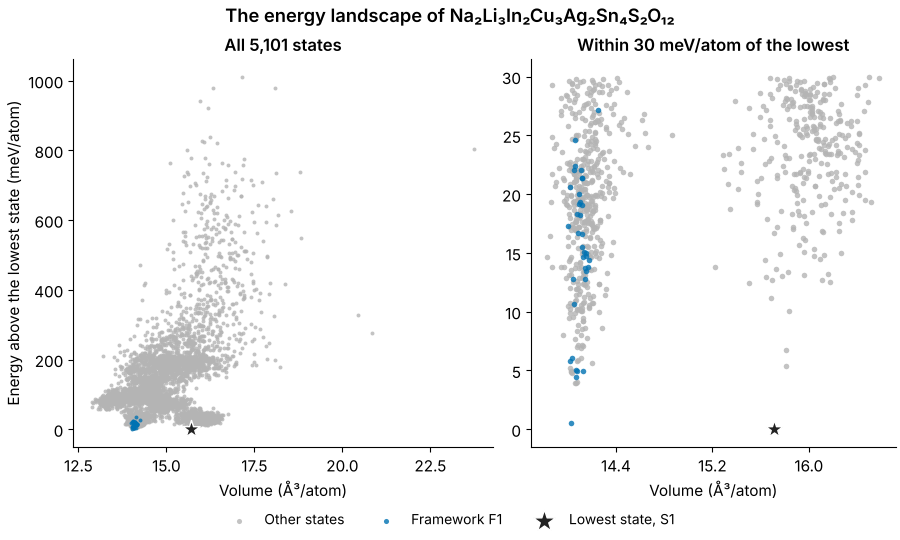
The energy and volume of the 5,101 states that the search relaxed fully, of which 784 lie within 30 meV/atom of the lowest. The lowest, S1, has space group P1 and 15.71 Å³/atom. Only the lower starts were followed to the end, so high states are under-counted. A framework's colour marks any state that loosely matches its geometry, in a cell of any size.

## The low-lying structures

S1, with 60 atoms in the cell that was calculated:
P1; a 10.594, b 10.639, c 11.167, α 64.4, β 63.7, γ 60.3
Na 0.681 0.268 0.721
Na 0.025 0.713 0.762
Na 0.753 0.687 0.716
Na 0.494 0.905 0.319
Li 0.470 0.541 0.871
Li 0.923 0.484 0.045
Li 0.401 0.979 0.082
Li 0.373 0.448 0.181
Li 0.386 0.722 0.277
Li 0.884 0.949 0.150
In 0.150 0.235 0.300
In 0.010 0.037 0.802
In 0.505 0.046 0.790
In 0.688 0.250 0.295
Cu 0.547 0.611 0.539
Cu 0.829 0.578 0.340
Cu 0.070 0.918 0.333
Cu 0.089 0.368 0.707
Cu 0.703 0.061 0.541
Cu 0.251 0.565 0.522
Ag 0.012 0.269 0.561
Ag 0.098 0.996 0.534
Ag 0.000 0.672 0.401
Ag 0.448 0.259 0.542
Sn 0.091 0.150 0.029
Sn 0.750 0.823 0.034
Sn 0.091 0.644 0.043
Sn 0.768 0.334 0.988
Sn 0.585 0.156 0.041
Sn 0.257 0.810 0.037
Sn 0.594 0.651 0.032
Sn 0.271 0.331 0.995
S 0.773 0.523 0.559
S 0.320 0.728 0.518
S 0.203 0.409 0.489
S 0.920 0.870 0.535
O 0.457 0.849 0.922
O 0.878 0.144 0.135
O 0.075 0.279 0.129
O 0.132 0.011 0.925
O 0.699 0.954 0.153
O 0.283 0.686 0.930
O 0.476 0.342 0.904
O 0.882 0.627 0.148
O 0.554 0.779 0.153
O 0.639 0.538 0.898
O 0.727 0.442 0.129
O 0.784 0.193 0.902
O 0.959 0.841 0.923
O 0.375 0.137 0.150
O 0.577 0.284 0.140
O 0.622 0.026 0.921
O 0.206 0.949 0.154
O 0.782 0.702 0.916
O 0.980 0.338 0.895
O 0.391 0.632 0.158
O 0.062 0.765 0.161
O 0.129 0.528 0.917
O 0.211 0.431 0.152
O 0.297 0.177 0.914
Na has 4 S/O at 2.16–2.90 Å; Li has 3 to 6 S/O at 1.85–2.48 Å (uncounted ones from 2.41); In has 3 O at 2.12–2.31 Å; Cu has 1 or 2 S/O at 1.85–2.18 Å; Ag has 1 to 4 S/O at 2.32–3.01 Å; Sn has 6 O at 1.97–2.20 Å; Cu–Ag contacts of 2.46 Å; In–Ag contacts of 2.72 Å; Ag–Ag contacts of 2.69 Å.
Volume 15.71 Å³/atom. Energy 0.0 meV/atom.
By those neighbours, the Na polyhedra share corners and edges with one another and form isolated groups; the Li polyhedra share corners with one another and form isolated groups; no two In share an anion; the Cu polyhedra share corners with one another and form isolated groups; the Ag polyhedra share corners and edges with one another and form isolated groups; the Sn polyhedra share edges with one another and form sheets. All the bonds between cations and anions together form a three-dimensional network.

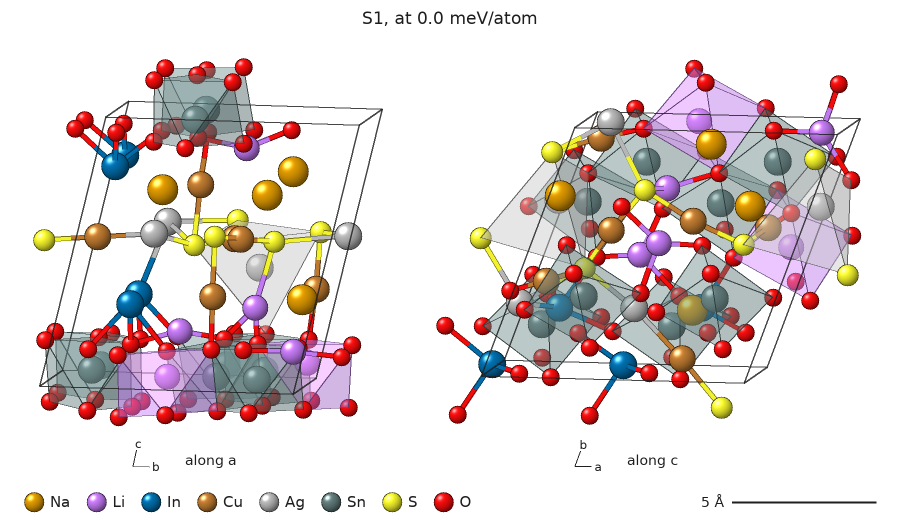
S1, at 0.0 meV/atom, seen along a (left) and along c (right), with its conventional cell outlined. Polyhedra are drawn round Li, Ag and Sn where four to nine neighbours enclose it, and the bonds of Na are left out.

S2, with 30 atoms in the cell that was calculated:
P1; a 5.352, b 8.993, c 9.339, α 110.5, β 90.2, γ 91.6
Na 0.357 0.561 0.861
Na 0.819 0.887 0.125
Li 0.849 0.077 0.535
Li 0.847 0.399 0.673
Li 0.321 0.060 0.045
In 0.463 0.815 0.468
In 0.343 0.449 0.159
Cu 0.695 0.606 0.552
Cu 0.522 0.842 0.757
Cu 0.022 0.853 0.683
Ag 0.207 0.589 0.562
Ag 0.934 0.725 0.369
Sn 0.338 0.202 0.751
Sn 0.832 0.216 0.925
Sn 0.837 0.241 0.267
Sn 0.341 0.215 0.422
S 0.290 0.727 0.189
S 0.835 0.699 0.810
O 0.004 0.082 0.724
O 0.479 0.071 0.537
O 0.503 0.074 0.869
O 0.165 0.349 0.948
O 0.206 0.343 0.634
O 0.652 0.339 0.814
O 0.518 0.101 0.226
O 0.978 0.107 0.060
O 0.009 0.098 0.363
O 0.174 0.373 0.323
O 0.702 0.369 0.138
O 0.665 0.365 0.468
Na has 6 S/O at 2.40–3.30 Å; Li has 3 or 4 S/O at 1.89–2.56 Å; In has 2 or 4 S/O at 2.06–2.60 Å; Cu has 2 S/O at 1.97–2.37 Å; Ag has 1 or 3 S/O at 2.40–2.98 Å; Sn has 6 O at 2.01–2.15 Å; Cu–Ag contacts of 2.48–2.62 Å.
Volume 14.03 Å³/atom. Energy +0.5 meV/atom.
By those neighbours, the Na polyhedra share corners and edges with one another and form chains; no two Li share an anion; the In polyhedra share corners with one another and form isolated groups; the Cu polyhedra share corners with one another and form isolated groups; no two Ag share an anion; the Sn polyhedra share edges with one another and form sheets. All the bonds between cations and anions together form a three-dimensional network.

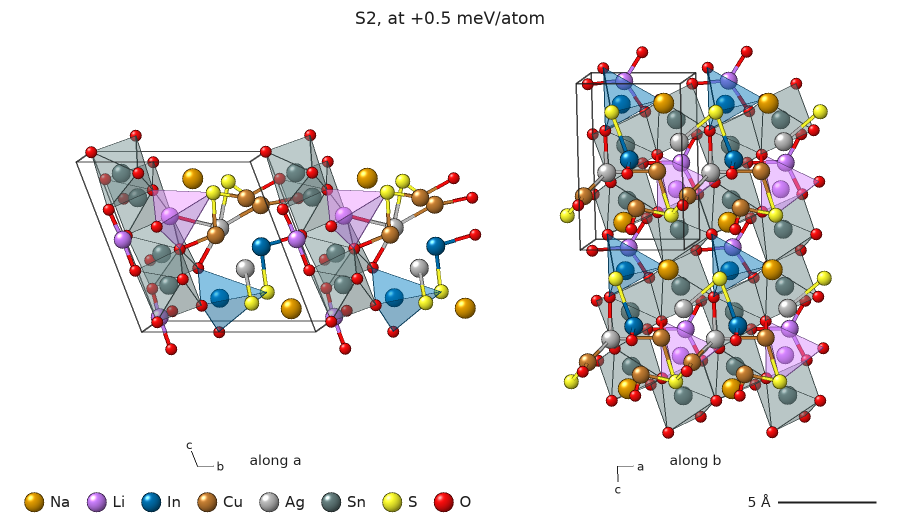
S2, at +0.5 meV/atom, seen along a (left) and along b (right), with its conventional cell outlined. Polyhedra are drawn round Li, In and Sn where four to nine neighbours enclose it, and the bonds of Na are left out.

S3, with 60 atoms in the cell that was calculated:
P1; a 9.029, b 9.326, c 10.705, α 90.1, β 91.2, γ 110.5
Na 0.569 0.846 0.165
Na 0.889 0.126 0.410
Na 0.559 0.863 0.674
Na 0.890 0.122 0.909
Li 0.074 0.534 0.425
Li 0.397 0.670 0.423
Li 0.065 0.047 0.161
Li 0.075 0.535 0.925
Li 0.398 0.671 0.923
Li 0.062 0.045 0.661
In 0.815 0.469 0.229
In 0.455 0.156 0.172
In 0.815 0.470 0.728
In 0.450 0.161 0.671
Cu 0.606 0.558 0.335
Cu 0.858 0.772 0.283
Cu 0.566 0.509 0.097
Cu 0.605 0.553 0.849
Cu 0.843 0.761 0.763
Cu 0.854 0.684 0.518
Ag 0.830 0.677 0.038
Ag 0.721 0.372 0.462
Ag 0.587 0.563 0.602
Ag 0.719 0.358 0.959
Sn 0.207 0.752 0.169
Sn 0.220 0.926 0.417
Sn 0.243 0.268 0.418
Sn 0.215 0.423 0.171
Sn 0.202 0.750 0.669
Sn 0.217 0.925 0.916
Sn 0.241 0.267 0.918
Sn 0.215 0.422 0.671
S 0.731 0.188 0.142
S 0.695 0.808 0.422
S 0.726 0.191 0.640
S 0.690 0.817 0.905
O 0.087 0.725 0.003
O 0.072 0.538 0.240
O 0.081 0.873 0.252
O 0.353 0.949 0.081
O 0.345 0.632 0.103
O 0.341 0.814 0.326
O 0.104 0.226 0.260
O 0.110 0.060 0.488
O 0.100 0.363 0.005
O 0.375 0.322 0.088
O 0.372 0.139 0.351
O 0.367 0.469 0.331
O 0.083 0.725 0.502
O 0.070 0.536 0.740
O 0.075 0.870 0.752
O 0.350 0.949 0.583
O 0.342 0.634 0.602
O 0.338 0.814 0.825
O 0.102 0.225 0.760
O 0.109 0.060 0.990
O 0.099 0.363 0.504
O 0.373 0.324 0.586
O 0.369 0.138 0.850
O 0.365 0.468 0.832
Na has 5 or 6 S/O at 2.37–3.32 Å (uncounted ones from 3.37); Li has 3 or 4 S/O at 1.88–2.55 Å; In has 2 or 4 S/O at 2.05–2.62 Å; Cu has 1 or 2 S/O at 1.94–2.38 Å; Ag has 1 to 3 S/O at 2.25–2.90 Å; Sn has 6 O at 2.01–2.19 Å; In–Cu contacts of 2.59 Å; Cu–Ag contacts of 2.44–2.47 Å; In–Ag contacts of 2.71 Å.
Volume 14.07 Å³/atom. Energy +3.9 meV/atom.
By those neighbours, the Na polyhedra share corners and edges with one another and form chains; no two Li share an anion; the In polyhedra share corners with one another and form isolated groups; the Cu polyhedra share corners with one another and form isolated groups; no two Ag share an anion; the Sn polyhedra share edges with one another and form sheets. All the bonds between cations and anions together form a three-dimensional network.

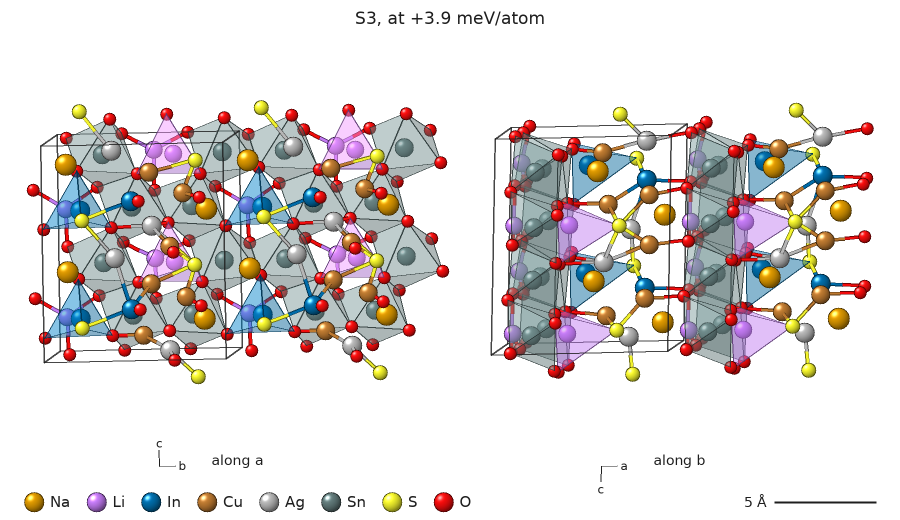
S3, at +3.9 meV/atom, seen along a (left) and along b (right), with its conventional cell outlined. Polyhedra are drawn round Li, In and Sn where four to nine neighbours enclose it, and the bonds of Na are left out.

S4, with 60 atoms in the cell that was calculated:
P1; a 5.355, b 9.016, c 17.667, α 81.8, β 89.2, γ 88.7
Na 0.327 0.859 0.575
Na 0.819 0.174 0.938
Na 0.354 0.366 0.070
Na 0.819 0.671 0.437
Li 0.850 0.197 0.732
Li 0.847 0.940 0.667
Li 0.322 0.960 0.978
Li 0.851 0.687 0.233
Li 0.847 0.434 0.163
Li 0.323 0.457 0.476
In 0.457 0.424 0.765
In 0.343 0.627 0.921
In 0.463 0.914 0.266
In 0.345 0.124 0.421
Cu 0.679 0.675 0.720
Cu 0.581 0.531 0.608
Cu 0.196 0.694 0.743
Cu 0.696 0.167 0.224
Cu 0.522 0.033 0.122
Cu 0.024 0.986 0.158
Ag 0.083 0.512 0.660
Ag 0.919 0.467 0.818
Ag 0.207 0.187 0.220
Ag 0.933 0.955 0.316
Sn 0.338 0.170 0.625
Sn 0.836 0.241 0.537
Sn 0.835 0.893 0.866
Sn 0.342 0.000 0.789
Sn 0.339 0.670 0.125
Sn 0.832 0.745 0.037
Sn 0.839 0.388 0.366
Sn 0.344 0.491 0.289
S 0.278 0.367 0.906
S 0.818 0.727 0.591
S 0.289 0.863 0.405
S 0.834 0.202 0.095
O 0.007 0.277 0.637
O 0.479 0.201 0.731
O 0.505 0.356 0.563
O 0.167 0.119 0.526
O 0.206 0.972 0.685
O 0.652 0.067 0.594
O 0.518 0.011 0.888
O 0.979 0.920 0.970
O 0.008 0.083 0.818
O 0.174 0.788 0.838
O 0.701 0.700 0.931
O 0.661 0.870 0.766
O 0.005 0.777 0.138
O 0.481 0.694 0.231
O 0.505 0.858 0.065
O 0.164 0.623 0.026
O 0.207 0.470 0.183
O 0.651 0.566 0.092
O 0.522 0.507 0.386
O 0.979 0.419 0.470
O 0.012 0.579 0.318
O 0.176 0.284 0.339
O 0.704 0.196 0.431
O 0.666 0.365 0.266
Na has 6 S/O at 2.39–3.36 Å; Li has 3 or 4 S/O at 1.89–2.56 Å; In has 2 or 4 S/O at 2.05–2.64 Å; Cu has 1 or 2 S/O at 1.92–2.37 Å; Ag has 1 to 3 S/O at 2.26–2.99 Å; Sn has 6 O at 2.00–2.19 Å; In–Cu contacts of 2.59 Å; Cu–Ag contacts of 2.45–2.62 Å; Cu–Cu contacts of 2.50 Å; In–Ag contacts of 2.71–2.73 Å.
Volume 14.06 Å³/atom. Energy +4.0 meV/atom.
By those neighbours, the Na polyhedra share corners and edges with one another and form chains; no two Li share an anion; the In polyhedra share corners with one another and form isolated groups; the Cu polyhedra share corners with one another and form isolated groups; no two Ag share an anion; the Sn polyhedra share edges with one another and form sheets. All the bonds between cations and anions together form a three-dimensional network.

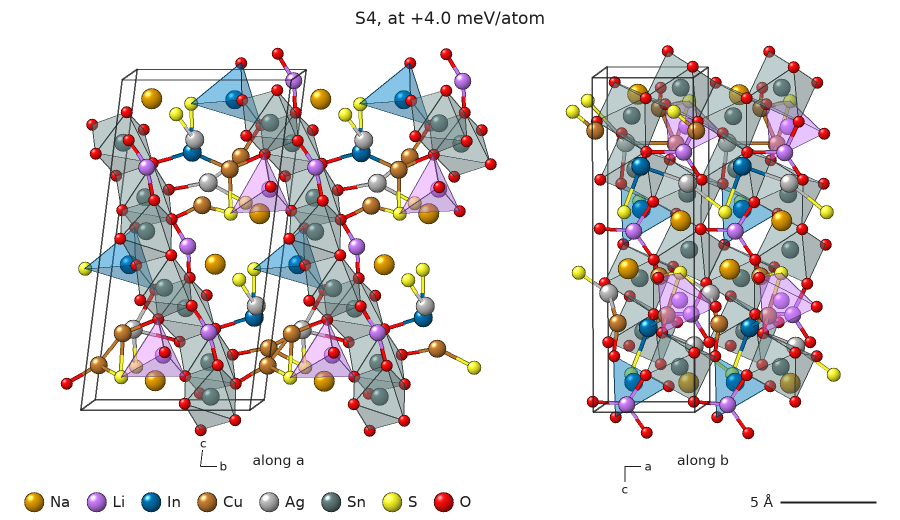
S4, at +4.0 meV/atom, seen along a (left) and along b (right), with its conventional cell outlined. Polyhedra are drawn round Li, In and Sn where four to nine neighbours enclose it, and the bonds of Na are left out.

S5, with 60 atoms in the cell that was calculated:
P1; a 10.402, b 10.470, c 10.596, α 61.3, β 61.3, γ 62.1
Na 0.980 0.137 0.322
Na 0.210 0.876 0.025
Na 0.476 0.152 0.808
Na 0.710 0.874 0.528
Li 0.806 0.463 0.654
Li 0.715 0.328 0.559
Li 0.832 0.954 0.152
Li 0.308 0.465 0.157
Li 0.217 0.329 0.060
Li 0.332 0.952 0.652
In 0.603 0.528 0.055
In 0.684 0.841 0.025
In 0.098 0.531 0.557
In 0.183 0.840 0.525
Cu 0.627 0.445 0.323
Cu 0.695 0.237 0.224
Cu 0.898 0.315 0.934
Cu 0.143 0.442 0.811
Cu 0.177 0.229 0.739
Cu 0.376 0.490 0.568
Ag 0.888 0.438 0.089
Ag 0.364 0.640 0.278
Ag 0.388 0.322 0.461
Ag 0.863 0.628 0.788
Sn 0.106 0.248 0.442
Sn 0.939 0.073 0.770
Sn 0.597 0.732 0.431
Sn 0.934 0.578 0.274
Sn 0.607 0.248 0.943
Sn 0.439 0.074 0.270
Sn 0.096 0.731 0.931
Sn 0.436 0.576 0.776
S 0.591 0.810 0.873
S 0.660 0.182 0.469
S 0.091 0.810 0.371
S 0.136 0.192 0.979
O 0.318 0.274 0.322
O 0.995 0.462 0.472
O 0.147 0.127 0.649
O 0.217 0.050 0.381
O 0.042 0.366 0.248
O 0.913 0.186 0.564
O 0.804 0.774 0.321
O 0.487 0.939 0.465
O 0.130 0.635 0.136
O 0.890 0.677 0.061
O 0.536 0.861 0.235
O 0.721 0.531 0.383
O 0.821 0.274 0.825
O 0.495 0.462 0.974
O 0.646 0.129 0.150
O 0.719 0.051 0.881
O 0.547 0.366 0.747
O 0.414 0.184 0.062
O 0.303 0.773 0.821
O 0.989 0.939 0.964
O 0.628 0.637 0.637
O 0.389 0.675 0.562
O 0.035 0.860 0.735
O 0.223 0.530 0.882
Na has 6 S/O at 2.38–3.35 Å; Li has 3 or 4 S/O at 1.88–2.55 Å; In has 2 or 4 S/O at 2.05–2.62 Å; Cu has 1 or 2 S/O at 1.94–2.38 Å; Ag has 1 to 3 S/O at 2.25–2.90 Å; Sn has 6 O at 2.01–2.18 Å; Cu–Ag contacts of 2.44–2.47 Å; In–Cu contacts of 2.59 Å; In–Ag contacts of 2.71 Å.
Volume 14.08 Å³/atom. Energy +4.0 meV/atom.
By those neighbours, the Na polyhedra share corners and edges with one another and form chains; no two Li share an anion; the In polyhedra share corners with one another and form isolated groups; the Cu polyhedra share corners with one another and form isolated groups; no two Ag share an anion; the Sn polyhedra share edges with one another and form sheets. All the bonds between cations and anions together form a three-dimensional network.

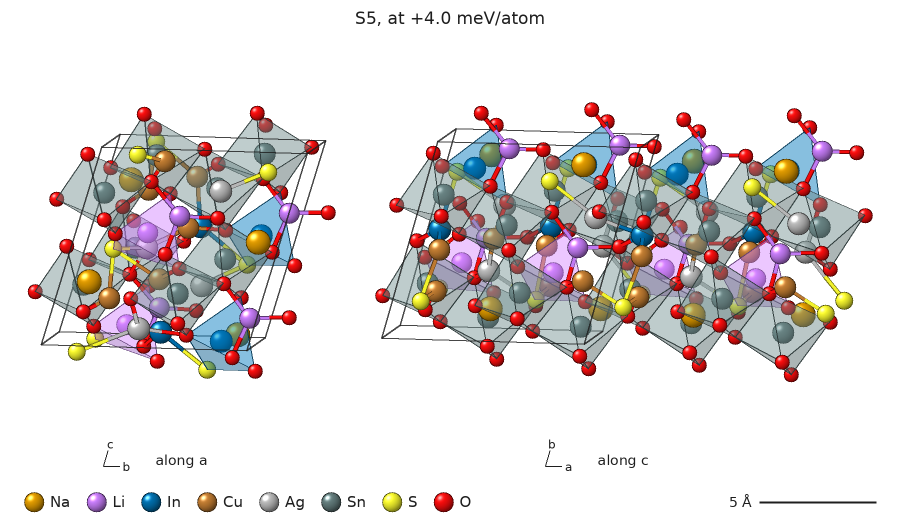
S5, at +4.0 meV/atom, seen along a (left) and along c (right), with its conventional cell outlined. Polyhedra are drawn round Li, In and Sn where four to nine neighbours enclose it, and the bonds of Na are left out.

S6, with 60 atoms in the cell that was calculated:
P1; a 5.354, b 10.485, c 15.052, α 92.1, β 91.0, γ 91.5
Na 0.647 0.287 0.150
Na 0.192 0.481 0.609
Na 0.132 0.731 0.728
Na 0.187 0.994 0.125
Li 0.153 0.697 0.233
Li 0.152 0.467 0.136
Li 0.681 0.952 0.997
Li 0.149 0.192 0.727
Li 0.164 0.970 0.635
Li 0.683 0.442 0.490
In 0.535 0.357 0.824
In 0.649 0.701 0.858
In 0.556 0.854 0.334
In 0.660 0.192 0.355
Cu 0.300 0.423 0.972
Cu 0.482 0.206 0.958
Cu 0.967 0.237 0.916
Cu 0.303 0.914 0.475
Cu 0.471 0.688 0.458
Cu 0.964 0.736 0.411
Ag 0.788 0.430 0.986
Ag 0.059 0.448 0.818
Ag 0.762 0.877 0.524
Ag 0.077 0.953 0.326
Sn 0.662 0.521 0.273
Sn 0.167 0.425 0.352
Sn 0.161 0.748 0.015
Sn 0.658 0.682 0.105
Sn 0.660 0.018 0.772
Sn 0.167 0.946 0.864
Sn 0.163 0.239 0.509
Sn 0.663 0.178 0.600
S 0.705 0.550 0.732
S 0.166 0.246 0.054
S 0.715 0.037 0.233
S 0.163 0.737 0.553
O 0.996 0.594 0.321
O 0.521 0.694 0.234
O 0.496 0.521 0.396
O 0.833 0.348 0.296
O 0.791 0.511 0.144
O 0.347 0.422 0.235
O 0.483 0.837 0.062
O 0.026 0.923 0.984
O 0.993 0.768 0.134
O 0.825 0.656 0.976
O 0.288 0.753 0.883
O 0.335 0.585 0.049
O 0.987 0.103 0.822
O 0.521 0.193 0.731
O 0.505 0.033 0.899
O 0.842 0.855 0.807
O 0.803 0.013 0.647
O 0.331 0.928 0.743
O 0.482 0.331 0.558
O 0.023 0.410 0.473
O 0.995 0.268 0.630
O 0.828 0.146 0.474
O 0.297 0.241 0.381
O 0.339 0.079 0.551
Na has 4 to 6 S/O at 2.30–3.24 Å (uncounted ones from 3.30); Li has 3 or 4 S/O at 1.88–2.71 Å; In has 2 or 4 S/O at 2.06–2.64 Å; Cu has 2 S/O at 1.96–2.37 Å; Ag has 1 to 3 S/O at 2.30–3.03 Å (uncounted ones from 2.96); Sn has 6 O at 1.99–2.17 Å; Cu–Cu contacts of 2.51 Å; Cu–Ag contacts of 2.47–2.61 Å; In–Cu contacts of 2.60 Å.
Volume 14.07 Å³/atom. Energy +4.5 meV/atom.
By those neighbours, the Na polyhedra share corners and edges with one another and form isolated groups and chains; no two Li share an anion; the In polyhedra share corners with one another and form isolated groups; the Cu polyhedra share corners with one another and form isolated groups; no two Ag share an anion; the Sn polyhedra share edges with one another and form sheets. All the bonds between cations and anions together form a three-dimensional network.

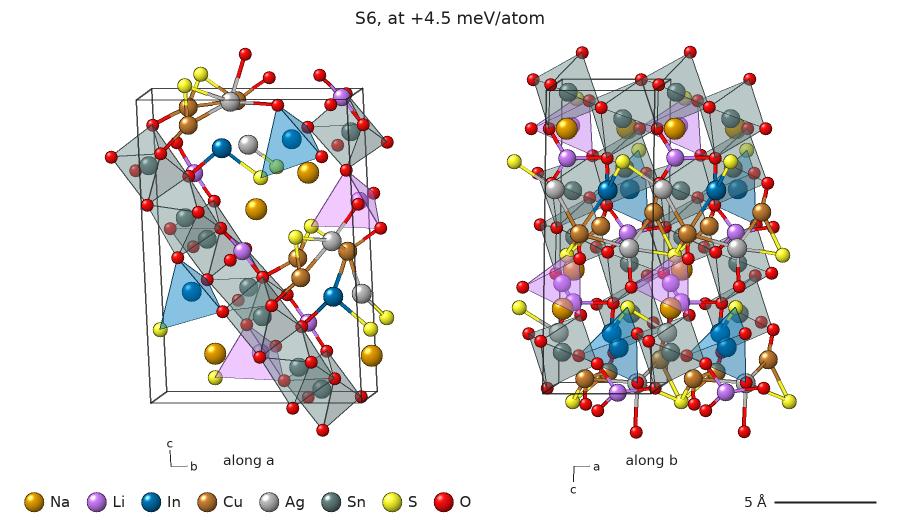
S6, at +4.5 meV/atom, seen along a (left) and along b (right), with its conventional cell outlined. Polyhedra are drawn round Li, In and Sn where four to nine neighbours enclose it, and the bonds of Na are left out.

S7, with 60 atoms in the cell that was calculated:
P1; a 9.019, b 9.331, c 10.692, α 90.1, β 91.8, γ 110.5
Na 0.556 0.847 0.668
Na 0.887 0.117 0.409
Na 0.552 0.855 0.179
Na 0.885 0.120 0.902
Li 0.077 0.537 0.421
Li 0.396 0.672 0.919
Li 0.063 0.049 0.155
Li 0.074 0.534 0.920
Li 0.398 0.669 0.423
Li 0.059 0.044 0.656
In 0.810 0.457 0.227
In 0.449 0.158 0.668
In 0.813 0.467 0.723
In 0.445 0.156 0.168
Cu 0.601 0.550 0.832
Cu 0.847 0.676 0.997
Cu 0.581 0.522 0.590
Cu 0.602 0.544 0.348
Cu 0.840 0.758 0.758
Cu 0.838 0.668 0.524
Ag 0.827 0.758 0.241
Ag 0.718 0.363 0.957
Ag 0.584 0.551 0.095
Ag 0.724 0.357 0.461
Sn 0.199 0.750 0.165
Sn 0.215 0.925 0.413
Sn 0.238 0.266 0.914
Sn 0.211 0.421 0.166
Sn 0.197 0.749 0.664
Sn 0.214 0.924 0.912
Sn 0.241 0.268 0.414
Sn 0.214 0.423 0.667
S 0.721 0.182 0.137
S 0.693 0.806 0.910
S 0.725 0.183 0.644
S 0.691 0.800 0.432
O 0.078 0.723 0.998
O 0.066 0.536 0.235
O 0.086 0.881 0.245
O 0.346 0.947 0.579
O 0.336 0.634 0.598
O 0.334 0.811 0.822
O 0.099 0.225 0.256
O 0.110 0.062 0.486
O 0.095 0.361 0.999
O 0.380 0.331 0.583
O 0.367 0.137 0.847
O 0.363 0.468 0.829
O 0.072 0.725 0.498
O 0.068 0.535 0.736
O 0.071 0.869 0.747
O 0.349 0.945 0.078
O 0.338 0.632 0.099
O 0.335 0.809 0.324
O 0.102 0.225 0.753
O 0.105 0.058 0.983
O 0.098 0.362 0.500
O 0.368 0.320 0.083
O 0.370 0.139 0.349
O 0.362 0.468 0.328
Na has 5 or 6 S/O at 2.37–3.27 Å; Li has 3 or 4 S/O at 1.88–2.53 Å; In has 2 or 4 S/O at 2.06–2.62 Å; Cu has 1 or 2 S/O at 1.97–2.40 Å; Ag has 1 to 3 S/O at 2.21–3.00 Å; Sn has 6 O at 2.01–2.19 Å; In–Cu contacts of 2.60 Å; Cu–Cu contacts of 2.37–2.49 Å; Cu–Ag contacts of 2.51–2.59 Å; In–Ag contacts of 2.71 Å.
Volume 14.04 Å³/atom. Energy +4.8 meV/atom.
By those neighbours, the Na polyhedra share corners and edges with one another and form chains; no two Li share an anion; the In polyhedra share corners with one another and form isolated groups; the Cu polyhedra share corners with one another and form isolated groups; no two Ag share an anion; the Sn polyhedra share edges with one another and form sheets. All the bonds between cations and anions together form a three-dimensional network.

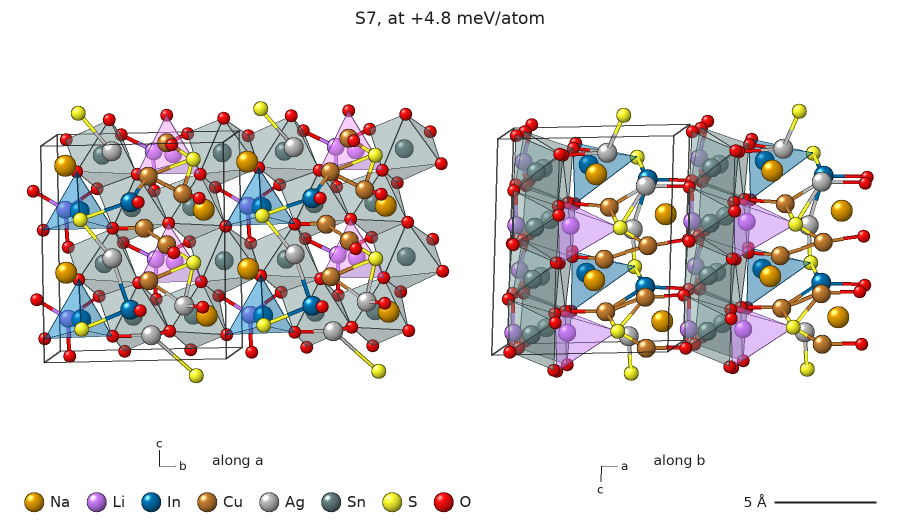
S7, at +4.8 meV/atom, seen along a (left) and along b (right), with its conventional cell outlined. Polyhedra are drawn round Li, In and Sn where four to nine neighbours enclose it, and the bonds of Na are left out.

S8, with 60 atoms in the cell that was calculated:
P1; a 9.019, b 9.337, c 10.690, α 90.1, β 91.9, γ 110.7
Na 0.548 0.848 0.669
Na 0.888 0.118 0.405
Na 0.555 0.859 0.178
Na 0.883 0.119 0.906
Li 0.080 0.536 0.422
Li 0.395 0.671 0.921
Li 0.057 0.043 0.155
Li 0.075 0.534 0.920
Li 0.399 0.672 0.422
Li 0.061 0.047 0.656
In 0.812 0.467 0.230
In 0.445 0.156 0.669
In 0.809 0.455 0.727
In 0.445 0.160 0.168
Cu 0.597 0.543 0.838
Cu 0.837 0.756 0.260
Cu 0.852 0.690 0.999
Cu 0.584 0.520 0.593
Cu 0.601 0.545 0.347
Cu 0.836 0.655 0.502
Ag 0.722 0.367 0.964
Ag 0.817 0.752 0.729
Ag 0.592 0.564 0.100
Ag 0.717 0.351 0.460
Sn 0.197 0.748 0.165
Sn 0.211 0.923 0.412
Sn 0.237 0.266 0.914
Sn 0.211 0.420 0.166
Sn 0.195 0.750 0.665
Sn 0.215 0.925 0.912
Sn 0.240 0.267 0.414
Sn 0.213 0.423 0.667
S 0.722 0.187 0.144
S 0.686 0.805 0.922
S 0.721 0.177 0.641
S 0.696 0.804 0.417
O 0.078 0.722 0.997
O 0.066 0.534 0.235
O 0.069 0.867 0.247
O 0.346 0.946 0.578
O 0.334 0.633 0.597
O 0.334 0.811 0.823
O 0.100 0.223 0.255
O 0.108 0.061 0.486
O 0.093 0.360 0.000
O 0.379 0.330 0.584
O 0.368 0.139 0.849
O 0.359 0.469 0.830
O 0.073 0.722 0.497
O 0.064 0.534 0.735
O 0.080 0.878 0.746
O 0.345 0.947 0.080
O 0.337 0.633 0.100
O 0.333 0.811 0.324
O 0.100 0.225 0.753
O 0.105 0.058 0.984
O 0.096 0.360 0.500
O 0.370 0.324 0.083
O 0.366 0.137 0.348
O 0.362 0.468 0.329
Na has 6 S/O at 2.34–3.29 Å; Li has 3 or 4 S/O at 1.88–2.53 Å; In has 2 or 4 S/O at 2.06–2.60 Å; Cu has 1 or 2 S/O at 1.95–2.44 Å; Ag has 1 to 3 S/O at 2.24–2.86 Å; Sn has 6 O at 2.01–2.19 Å; Cu–Ag contacts of 2.50–2.62 Å; Cu–Cu contacts of 2.41 Å; In–Ag contacts of 2.72 Å.
Volume 14.02 Å³/atom. Energy +4.9 meV/atom.
By those neighbours, the Na polyhedra share corners and edges with one another and form chains; no two Li share an anion; the In polyhedra share corners with one another and form isolated groups; the Cu polyhedra share corners with one another and form isolated groups; the Ag polyhedra share corners with one another and form isolated groups; the Sn polyhedra share edges with one another and form sheets. All the bonds between cations and anions together form a three-dimensional network.

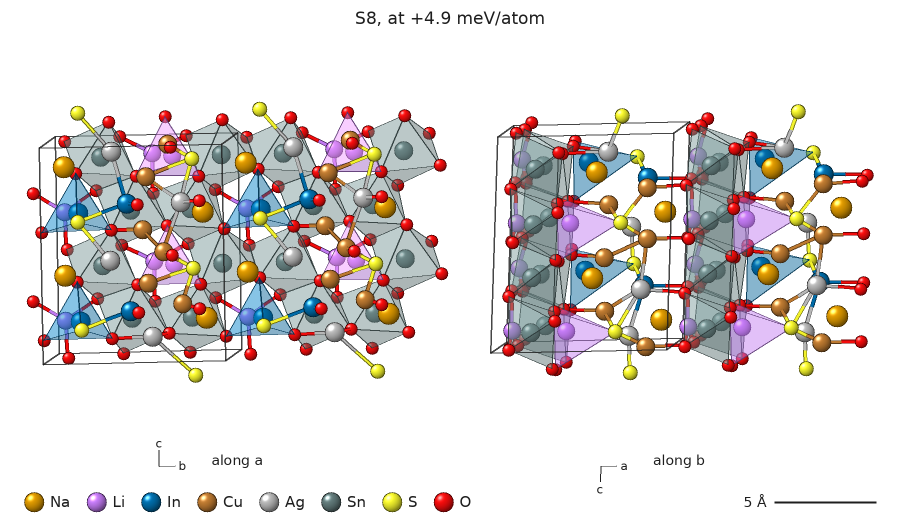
S8, at +4.9 meV/atom, seen along a (left) and along b (right), with its conventional cell outlined. Polyhedra are drawn round Li, In and Sn where four to nine neighbours enclose it, and the bonds of Na are left out.

S9, with 60 atoms in the cell that was calculated:
P1; a 5.350, b 10.463, c 15.055, α 92.1, β 91.0, γ 91.5
Na 0.643 0.298 0.153
Na 0.184 0.497 0.616
Na 0.655 0.794 0.640
Na 0.183 0.995 0.115
Li 0.150 0.699 0.231
Li 0.150 0.468 0.137
Li 0.685 0.939 0.990
Li 0.154 0.186 0.726
Li 0.153 0.961 0.633
Li 0.680 0.449 0.493
In 0.526 0.361 0.822
In 0.659 0.695 0.852
In 0.554 0.862 0.326
In 0.656 0.197 0.355
Cu 0.306 0.424 0.972
Cu 0.008 0.230 0.914
Cu 0.321 0.924 0.472
Cu 0.465 0.701 0.457
Cu 0.943 0.748 0.416
Cu 0.815 0.949 0.472
Ag 0.521 0.202 0.965
Ag 0.802 0.428 0.980
Ag 0.057 0.449 0.817
Ag 0.086 0.962 0.320
Sn 0.661 0.529 0.277
Sn 0.165 0.434 0.356
Sn 0.165 0.745 0.012
Sn 0.659 0.682 0.103
Sn 0.668 0.019 0.773
Sn 0.173 0.924 0.851
Sn 0.166 0.245 0.513
Sn 0.662 0.180 0.604
S 0.704 0.543 0.726
S 0.145 0.252 0.059
S 0.719 0.047 0.230
S 0.156 0.750 0.551
O 0.992 0.603 0.326
O 0.521 0.700 0.233
O 0.495 0.530 0.400
O 0.831 0.356 0.301
O 0.794 0.515 0.148
O 0.344 0.430 0.239
O 0.482 0.836 0.061
O 0.027 0.914 0.973
O 0.993 0.770 0.131
O 0.825 0.652 0.974
O 0.298 0.741 0.883
O 0.336 0.583 0.052
O 0.002 0.094 0.820
O 0.525 0.194 0.733
O 0.506 0.012 0.895
O 0.842 0.846 0.794
O 0.800 0.011 0.644
O 0.351 0.922 0.734
O 0.487 0.335 0.561
O 0.021 0.415 0.477
O 0.995 0.268 0.632
O 0.829 0.145 0.474
O 0.298 0.249 0.384
O 0.338 0.083 0.551
Na has 6 S/O at 2.38–3.35 Å; Li has 3 or 4 S/O at 1.88–2.52 Å; In has 2 or 4 S/O at 2.06–2.61 Å; Cu has 1 or 2 S/O at 1.97–2.42 Å; Ag has 1 to 3 S/O at 2.21–2.91 Å; Sn has 6 O at 2.01–2.18 Å; Cu–Ag contacts of 2.55–2.62 Å; In–Cu contacts of 2.60 Å; Cu–Cu contacts of 2.35–2.47 Å; In–Ag contacts of 2.70 Å.
Volume 14.03 Å³/atom. Energy +4.9 meV/atom.
By those neighbours, the Na polyhedra share corners and edges with one another and form chains; no two Li share an anion; the In polyhedra share corners with one another and form isolated groups; the Cu polyhedra share corners with one another and form isolated groups; the Ag polyhedra share corners with one another and form isolated groups; the Sn polyhedra share edges with one another and form sheets. All the bonds between cations and anions together form a three-dimensional network.

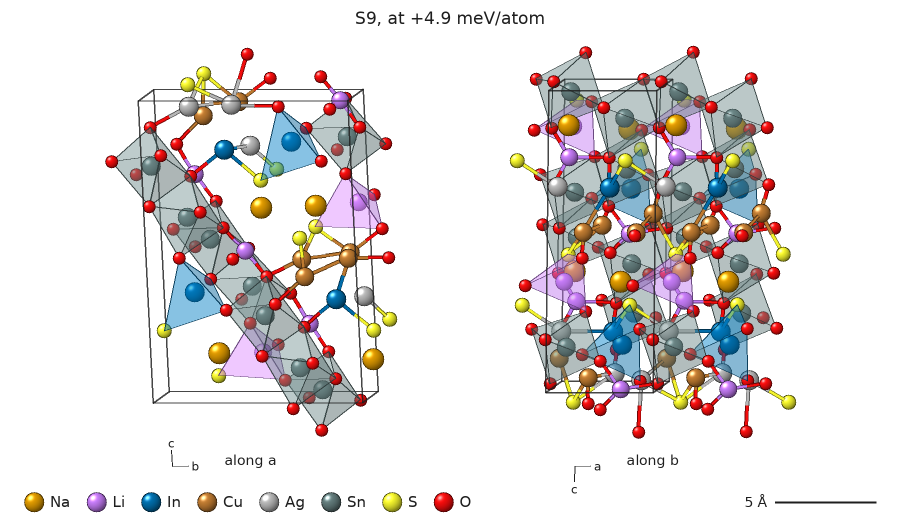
S9, at +4.9 meV/atom, seen along a (left) and along b (right), with its conventional cell outlined. Polyhedra are drawn round Li, In and Sn where four to nine neighbours enclose it, and the bonds of Na are left out.

S10, with 60 atoms in the cell that was calculated:
P1; a 5.349, b 9.014, c 17.662, α 81.8, β 89.1, γ 88.3
Na 0.355 0.870 0.570
Na 0.819 0.664 0.438
Na 0.350 0.361 0.077
Na 0.819 0.173 0.941
Li 0.851 0.690 0.231
Li 0.851 0.434 0.163
Li 0.323 0.963 0.976
Li 0.852 0.184 0.730
Li 0.852 0.933 0.664
Li 0.318 0.452 0.473
In 0.478 0.412 0.770
In 0.348 0.629 0.921
In 0.447 0.917 0.265
In 0.342 0.123 0.418
Cu 0.700 0.668 0.726
Cu 0.057 0.995 0.164
Cu 0.185 0.176 0.238
Cu 0.679 0.166 0.224
Cu 0.541 0.033 0.120
Cu 0.998 0.484 0.659
Ag 0.483 0.545 0.619
Ag 0.914 0.955 0.319
Ag 0.204 0.683 0.724
Ag 0.949 0.449 0.816
Sn 0.338 0.170 0.623
Sn 0.836 0.749 0.038
Sn 0.834 0.385 0.363
Sn 0.344 0.995 0.788
Sn 0.340 0.674 0.124
Sn 0.832 0.237 0.535
Sn 0.840 0.894 0.866
Sn 0.340 0.492 0.286
S 0.302 0.365 0.909
S 0.846 0.203 0.098
S 0.282 0.860 0.406
S 0.859 0.709 0.595
O 0.010 0.787 0.137
O 0.481 0.197 0.730
O 0.500 0.348 0.557
O 0.168 0.626 0.026
O 0.205 0.476 0.181
O 0.653 0.061 0.593
O 0.521 0.013 0.886
O 0.978 0.412 0.467
O 0.006 0.576 0.317
O 0.173 0.279 0.333
O 0.706 0.702 0.931
O 0.669 0.868 0.766
O 0.002 0.277 0.635
O 0.480 0.695 0.231
O 0.505 0.861 0.064
O 0.165 0.116 0.524
O 0.207 0.973 0.683
O 0.658 0.571 0.094
O 0.516 0.502 0.385
O 0.980 0.924 0.970
O 0.012 0.083 0.818
O 0.178 0.788 0.839
O 0.704 0.190 0.428
O 0.662 0.365 0.263
Na has 6 S/O at 2.35–3.34 Å; Li has 3 or 4 S/O at 1.87–2.51 Å; In has 2 or 4 S/O at 2.06–2.61 Å; Cu has 1 or 2 S/O at 1.96–2.44 Å; Ag has 1 to 3 S/O at 2.21–2.93 Å; Sn has 6 O at 2.01–2.19 Å; Cu–Ag contacts of 2.55–2.63 Å; Cu–Cu contacts of 2.35–2.47 Å; In–Ag contacts of 2.70 Å.
Volume 14.04 Å³/atom. Energy +4.9 meV/atom.
By those neighbours, the Na polyhedra share corners and edges with one another and form chains; no two Li share an anion; the In polyhedra share corners with one another and form isolated groups; the Cu polyhedra share corners with one another and form isolated groups; the Ag polyhedra share corners with one another and form isolated groups; the Sn polyhedra share edges with one another and form sheets. All the bonds between cations and anions together form a three-dimensional network.

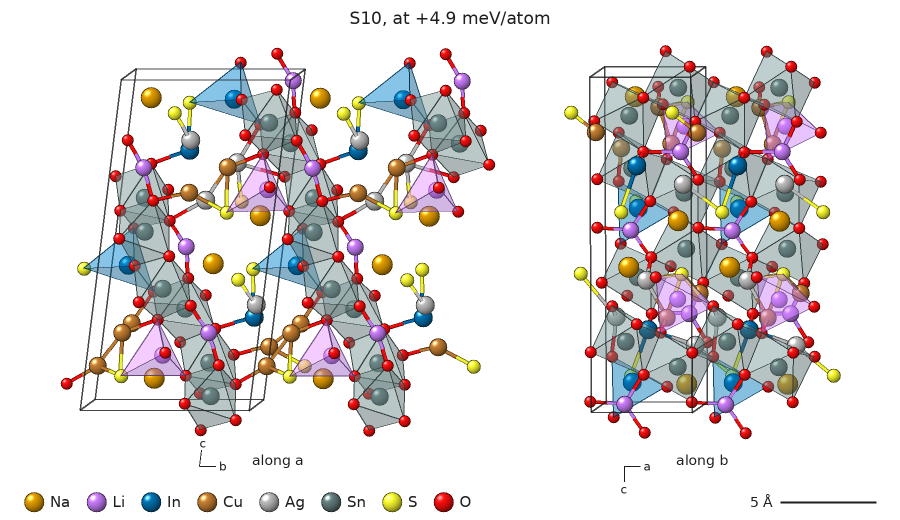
S10, at +4.9 meV/atom, seen along a (left) and along b (right), with its conventional cell outlined. Polyhedra are drawn round Li, In and Sn where four to nine neighbours enclose it, and the bonds of Na are left out.

S11, with 60 atoms in the cell that was calculated:
P1; a 5.374, b 9.070, c 17.595, α 82.2, β 88.5, γ 86.4
Na 0.337 0.375 0.063
Na 0.759 0.679 0.429
Na 0.057 0.911 0.559
Na 0.779 0.174 0.929
Li 0.824 0.690 0.222
Li 0.830 0.438 0.155
Li 0.292 0.469 0.469
Li 0.585 0.903 0.646
Li 0.822 0.139 0.706
Li 0.290 0.962 0.970
In 0.441 0.921 0.258
In 0.345 0.135 0.411
In 0.463 0.410 0.761
In 0.334 0.631 0.911
Cu 0.669 0.172 0.217
Cu 0.498 0.040 0.114
Cu 0.000 0.992 0.151
Cu 0.674 0.658 0.724
Cu 0.449 0.542 0.619
Cu 0.980 0.490 0.655
Ag 0.178 0.192 0.213
Ag 0.908 0.959 0.309
Ag 0.178 0.687 0.715
Ag 0.929 0.448 0.811
Sn 0.319 0.679 0.116
Sn 0.812 0.751 0.029
Sn 0.819 0.398 0.357
Sn 0.319 0.499 0.280
Sn 0.327 0.182 0.615
Sn 0.817 0.264 0.530
Sn 0.812 0.892 0.857
Sn 0.315 0.997 0.781
S 0.266 0.877 0.400
S 0.804 0.206 0.087
S 0.282 0.368 0.901
S 0.761 0.693 0.588
O 0.981 0.786 0.130
O 0.453 0.700 0.224
O 0.478 0.865 0.058
O 0.153 0.630 0.017
O 0.190 0.480 0.174
O 0.641 0.575 0.086
O 0.492 0.515 0.379
O 0.950 0.435 0.461
O 0.981 0.587 0.309
O 0.163 0.294 0.330
O 0.694 0.208 0.424
O 0.649 0.371 0.257
O 0.986 0.285 0.631
O 0.457 0.195 0.725
O 0.478 0.369 0.557
O 0.158 0.143 0.515
O 0.232 0.976 0.670
O 0.664 0.082 0.588
O 0.488 0.011 0.879
O 0.948 0.925 0.961
O 0.971 0.079 0.805
O 0.156 0.790 0.830
O 0.685 0.703 0.923
O 0.638 0.863 0.759
Na has 5 or 6 S/O at 2.24–3.32 Å (uncounted ones from 3.35); Li has 3 or 4 S/O at 1.86–2.57 Å (uncounted ones from 2.38); In has 2 or 4 S/O at 2.06–2.62 Å; Cu has 2 S/O at 1.96–2.41 Å; Ag has 1 or 3 S/O at 2.34–3.21 Å (uncounted ones from 3.19); Sn has 6 O at 1.99–2.17 Å; Cu–Ag contacts of 2.49–2.63 Å; In–Cu contacts of 2.58 Å.
Volume 14.13 Å³/atom. Energy +5.0 meV/atom.
By those neighbours, the Na polyhedra share corners and edges with one another and form chains; no two Li share an anion; the In polyhedra share corners with one another and form isolated groups; the Cu polyhedra share corners with one another and form isolated groups; no two Ag share an anion; the Sn polyhedra share edges with one another and form sheets. All the bonds between cations and anions together form a three-dimensional network.

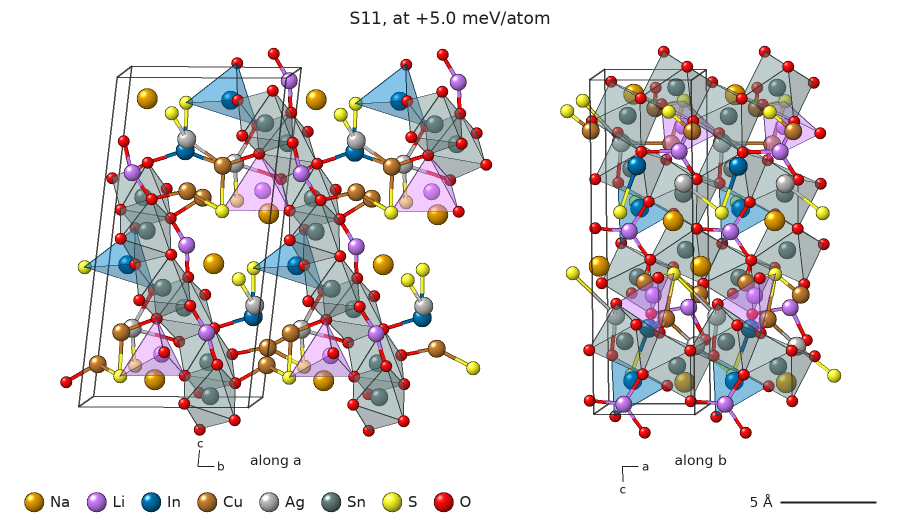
S11, at +5.0 meV/atom, seen along a (left) and along b (right), with its conventional cell outlined. Polyhedra are drawn round Li, In and Sn where four to nine neighbours enclose it, and the bonds of Na are left out.

S12, with 60 atoms in the cell that was calculated:
P1; a 5.356, b 9.029, c 17.663, α 81.7, β 89.0, γ 88.2
Na 0.347 0.374 0.064
Na 0.783 0.668 0.431
Na 0.859 0.957 0.502
Na 0.807 0.178 0.933
Li 0.833 0.688 0.227
Li 0.836 0.436 0.160
Li 0.301 0.471 0.474
Li 0.837 0.204 0.732
Li 0.823 0.949 0.668
Li 0.307 0.963 0.975
In 0.453 0.918 0.264
In 0.337 0.136 0.419
In 0.434 0.430 0.759
In 0.329 0.637 0.915
Cu 0.683 0.169 0.220
Cu 0.514 0.036 0.118
Cu 0.011 0.989 0.153
Cu 0.684 0.677 0.720
Cu 0.500 0.545 0.615
Cu 0.028 0.494 0.664
Ag 0.195 0.190 0.214
Ag 0.929 0.953 0.310
Ag 0.217 0.732 0.684
Ag 0.906 0.472 0.815
Sn 0.325 0.674 0.121
Sn 0.820 0.748 0.034
Sn 0.824 0.389 0.363
Sn 0.327 0.494 0.285
Sn 0.326 0.171 0.621
Sn 0.819 0.269 0.539
Sn 0.824 0.897 0.864
Sn 0.326 0.002 0.788
S 0.278 0.873 0.406
S 0.822 0.206 0.092
S 0.273 0.376 0.901
S 0.824 0.698 0.591
O 0.991 0.780 0.135
O 0.463 0.696 0.229
O 0.490 0.861 0.063
O 0.155 0.627 0.022
O 0.195 0.473 0.179
O 0.642 0.570 0.091
O 0.502 0.505 0.384
O 0.960 0.433 0.465
O 0.991 0.580 0.314
O 0.162 0.287 0.335
O 0.699 0.197 0.431
O 0.651 0.365 0.263
O 0.998 0.289 0.637
O 0.467 0.202 0.728
O 0.481 0.366 0.562
O 0.144 0.138 0.522
O 0.183 0.984 0.683
O 0.654 0.080 0.590
O 0.505 0.015 0.886
O 0.963 0.925 0.968
O 0.992 0.090 0.818
O 0.159 0.796 0.835
O 0.688 0.704 0.928
O 0.648 0.874 0.764
Na has 4 to 6 S/O at 2.28–3.34 Å (uncounted ones from 3.23); Li has 3 or 4 S/O at 1.88–2.55 Å; In has 2 or 4 S/O at 2.06–2.64 Å; Cu has 2 S/O at 1.96–2.36 Å; Ag has 1 to 3 S/O at 2.28–2.96 Å (uncounted ones from 2.83); Sn has 6 O at 1.98–2.20 Å; Cu–Ag contacts of 2.48–2.62 Å; Cu–Cu contacts of 2.51 Å.
Volume 14.08 Å³/atom. Energy +5.0 meV/atom.
By those neighbours, the Na polyhedra share corners and edges with one another and form isolated groups and chains; no two Li share an anion; the In polyhedra share corners with one another and form isolated groups; the Cu polyhedra share corners with one another and form isolated groups; no two Ag share an anion; the Sn polyhedra share edges with one another and form sheets. All the bonds between cations and anions together form a three-dimensional network.

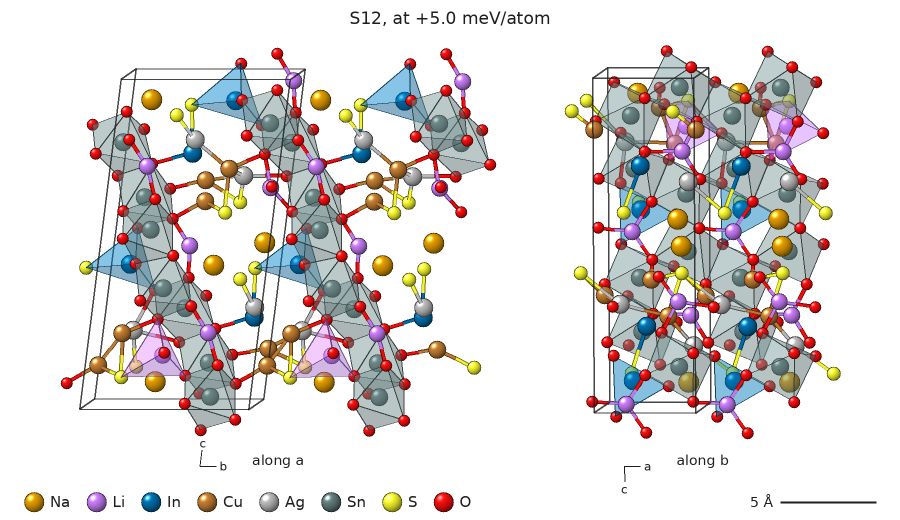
S12, at +5.0 meV/atom, seen along a (left) and along b (right), with its conventional cell outlined. Polyhedra are drawn round Li, In and Sn where four to nine neighbours enclose it, and the bonds of Na are left out.

S13, with 60 atoms in the cell that was calculated:
P1; a 5.372, b 9.005, c 17.638, α 81.9, β 89.1, γ 88.1
Na 0.328 0.366 0.073
Na 0.788 0.670 0.439
Na 0.339 0.868 0.566
Na 0.795 0.173 0.934
Li 0.820 0.706 0.233
Li 0.837 0.445 0.166
Li 0.299 0.459 0.475
Li 0.830 0.186 0.730
Li 0.829 0.934 0.661
Li 0.303 0.956 0.974
In 0.655 0.141 0.237
In 0.324 0.128 0.417
In 0.447 0.415 0.765
In 0.327 0.625 0.919
Cu 0.416 0.892 0.273
Cu 0.476 0.017 0.127
Cu 0.969 0.994 0.119
Cu 0.676 0.666 0.723
Cu 0.505 0.534 0.620
Cu 0.002 0.485 0.657
Ag 0.165 0.147 0.216
Ag 0.936 0.951 0.330
Ag 0.188 0.687 0.717
Ag 0.919 0.453 0.814
Sn 0.322 0.673 0.124
Sn 0.814 0.738 0.034
Sn 0.819 0.394 0.365
Sn 0.317 0.498 0.287
Sn 0.319 0.171 0.622
Sn 0.812 0.244 0.535
Sn 0.820 0.889 0.864
Sn 0.323 0.992 0.787
S 0.315 0.862 0.405
S 0.827 0.221 0.093
S 0.275 0.362 0.905
S 0.816 0.703 0.594
O 0.983 0.781 0.135
O 0.459 0.697 0.230
O 0.485 0.857 0.062
O 0.150 0.622 0.024
O 0.188 0.477 0.181
O 0.634 0.565 0.092
O 0.496 0.509 0.385
O 0.955 0.423 0.469
O 0.982 0.586 0.316
O 0.155 0.291 0.336
O 0.682 0.201 0.429
O 0.646 0.367 0.264
O 0.984 0.277 0.636
O 0.459 0.194 0.730
O 0.483 0.359 0.564
O 0.146 0.124 0.523
O 0.188 0.971 0.681
O 0.634 0.066 0.591
O 0.501 0.008 0.885
O 0.956 0.919 0.969
O 0.990 0.080 0.817
O 0.158 0.786 0.837
O 0.685 0.696 0.928
O 0.648 0.866 0.764
Na has 5 or 6 S/O at 2.36–3.23 Å; Li has 3 or 4 S/O at 1.89–2.55 Å; In has 2 or 4 S/O at 2.06–2.70 Å; Cu has 2 S/O at 1.90–2.68 Å; Ag has 1 to 3 S/O at 2.41–2.96 Å (uncounted ones from 2.96); Sn has 6 O at 2.00–2.16 Å; In–Cu contacts of 2.58 Å; Cu–Ag contacts of 2.48–2.62 Å; In–Ag contacts of 2.65–2.66 Å.
Volume 14.07 Å³/atom. Energy +5.1 meV/atom.
By those neighbours, the Na polyhedra share corners and edges with one another and form chains; no two Li share an anion; the In polyhedra share corners with one another and form isolated groups; the Cu polyhedra share corners with one another and form isolated groups; no two Ag share an anion; the Sn polyhedra share edges with one another and form sheets. All the bonds between cations and anions together form a three-dimensional network.

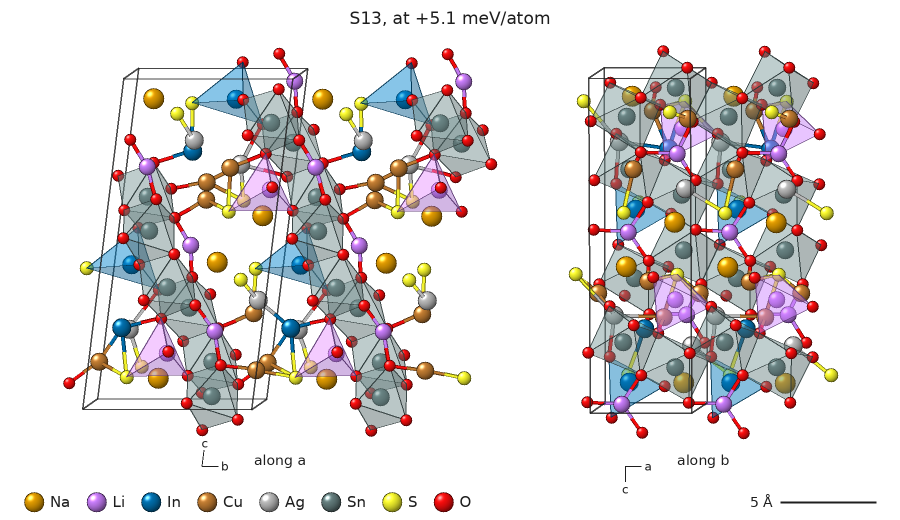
S13, at +5.1 meV/atom, seen along a (left) and along b (right), with its conventional cell outlined. Polyhedra are drawn round Li, In and Sn where four to nine neighbours enclose it, and the bonds of Na are left out.

S14, with 60 atoms in the cell that was calculated:
P1; a 5.342, b 9.019, c 17.637, α 82.1, β 88.9, γ 88.1
Na 0.351 0.875 0.573
Na 0.820 0.168 0.937
Na 0.363 0.367 0.069
Na 0.822 0.671 0.439
Li 0.851 0.186 0.730
Li 0.854 0.935 0.662
Li 0.323 0.959 0.977
Li 0.852 0.686 0.231
Li 0.851 0.433 0.162
Li 0.321 0.458 0.474
In 0.459 0.418 0.768
In 0.346 0.629 0.918
In 0.468 0.914 0.266
In 0.347 0.128 0.420
Cu 0.694 0.670 0.727
Cu 0.015 0.489 0.668
Cu 0.193 0.676 0.734
Cu 0.699 0.166 0.223
Cu 0.523 0.033 0.121
Cu 0.024 0.984 0.158
Ag 0.473 0.559 0.620
Ag 0.926 0.456 0.821
Ag 0.210 0.186 0.219
Ag 0.937 0.954 0.316
Sn 0.338 0.177 0.623
Sn 0.833 0.246 0.536
Sn 0.838 0.890 0.864
Sn 0.343 0.996 0.787
Sn 0.342 0.670 0.123
Sn 0.835 0.743 0.035
Sn 0.840 0.390 0.365
Sn 0.345 0.492 0.287
S 0.292 0.364 0.907
S 0.866 0.708 0.598
S 0.296 0.865 0.406
S 0.837 0.200 0.093
O 0.003 0.285 0.637
O 0.480 0.200 0.731
O 0.500 0.356 0.559
O 0.166 0.123 0.525
O 0.205 0.980 0.682
O 0.656 0.069 0.594
O 0.516 0.006 0.886
O 0.982 0.916 0.967
O 0.008 0.081 0.818
O 0.176 0.782 0.832
O 0.706 0.697 0.928
O 0.667 0.871 0.763
O 0.006 0.777 0.136
O 0.482 0.694 0.230
O 0.506 0.857 0.064
O 0.170 0.622 0.024
O 0.210 0.471 0.181
O 0.657 0.565 0.091
O 0.521 0.509 0.385
O 0.978 0.421 0.468
O 0.011 0.580 0.317
O 0.179 0.286 0.337
O 0.708 0.197 0.429
O 0.670 0.365 0.264
Na has 6 S/O at 2.36–3.29 Å; Li has 3 or 4 S/O at 1.88–2.56 Å; In has 2 or 4 S/O at 2.06–2.60 Å; Cu has 2 S/O at 1.97–2.97 Å (uncounted ones from 2.78); Ag has 1 to 3 S/O at 2.24–2.99 Å; Sn has 6 O at 2.01–2.20 Å; Cu–Ag contacts of 2.48–2.62 Å; Cu–Cu contacts of 2.41 Å.
Volume 14.02 Å³/atom. Energy +5.2 meV/atom.
By those neighbours, the Na polyhedra share corners and edges with one another and form chains; no two Li share an anion; the In polyhedra share corners with one another and form isolated groups; the Cu polyhedra share corners with one another and form isolated groups; no two Ag share an anion; the Sn polyhedra share edges with one another and form sheets. All the bonds between cations and anions together form a three-dimensional network.

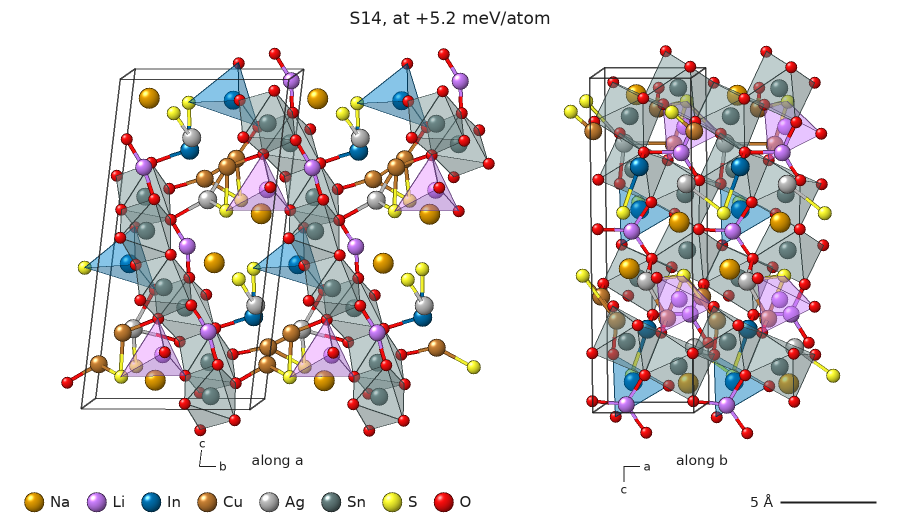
S14, at +5.2 meV/atom, seen along a (left) and along b (right), with its conventional cell outlined. Polyhedra are drawn round Li, In and Sn where four to nine neighbours enclose it, and the bonds of Na are left out.

S15, with 60 atoms in the cell that was calculated:
P1; a 10.572, b 10.602, c 11.382, α 62.9, β 63.6, γ 60.7
Na 0.723 0.310 0.285
Na 0.271 0.975 0.241
Na 0.332 0.220 0.278
Na 0.115 0.511 0.690
Li 0.440 0.529 0.157
Li 0.522 0.086 0.949
Li 0.044 0.605 0.905
Li 0.604 0.858 0.207
Li 0.541 0.606 0.897
Li 0.053 0.120 0.856
In 0.767 0.846 0.705
In 0.953 0.988 0.204
In 0.950 0.500 0.210
In 0.759 0.329 0.709
Cu 0.368 0.429 0.452
Cu 0.421 0.163 0.669
Cu 0.083 0.922 0.667
Cu 0.940 0.300 0.462
Cu 0.412 0.711 0.459
Cu 0.457 0.704 0.663
Ag 0.724 0.949 0.449
Ag 0.992 0.901 0.465
Ag 0.308 0.018 0.602
Ag 0.741 0.554 0.462
Sn 0.847 0.920 0.969
Sn 0.178 0.249 0.973
Sn 0.357 0.912 0.964
Sn 0.663 0.235 0.015
Sn 0.847 0.413 0.968
Sn 0.187 0.752 0.963
Sn 0.349 0.413 0.962
Sn 0.673 0.728 0.007
S 0.473 0.195 0.456
S 0.253 0.666 0.429
S 0.555 0.813 0.452
S 0.117 0.074 0.464
O 0.147 0.551 0.068
O 0.859 0.132 0.865
O 0.726 0.926 0.869
O 0.986 0.873 0.076
O 0.048 0.302 0.855
O 0.318 0.716 0.067
O 0.652 0.524 0.099
O 0.378 0.119 0.858
O 0.225 0.442 0.853
O 0.458 0.371 0.099
O 0.561 0.285 0.868
O 0.802 0.215 0.105
O 0.157 0.039 0.082
O 0.868 0.625 0.862
O 0.720 0.427 0.868
O 0.971 0.372 0.091
O 0.047 0.803 0.851
O 0.301 0.219 0.086
O 0.655 0.027 0.099
O 0.379 0.618 0.849
O 0.238 0.945 0.843
O 0.477 0.869 0.093
O 0.569 0.790 0.858
O 0.798 0.719 0.105
Na has 4 or 5 S/O at 2.21–3.04 Å; Li has 3 to 6 S/O at 1.84–2.45 Å (uncounted ones from 2.44); In has 3 O at 2.12–2.30 Å; Cu has 1 or 2 S/O at 1.85–2.21 Å; Ag has 1 to 4 S/O at 2.34–2.88 Å; Sn has 6 O at 1.99–2.18 Å; Cu–Ag contacts of 2.47 Å; Ag–Ag contacts of 2.70 Å.
Volume 15.81 Å³/atom. Energy +5.3 meV/atom.
By those neighbours, the Na polyhedra share corners and edges with one another and form isolated groups; the Li polyhedra share edges with one another and form isolated groups; no two In share an anion; the Cu polyhedra share corners with one another and form isolated groups; the Ag polyhedra share corners and edges with one another and form isolated groups; the Sn polyhedra share edges with one another and form sheets. All the bonds between cations and anions together form a three-dimensional network.

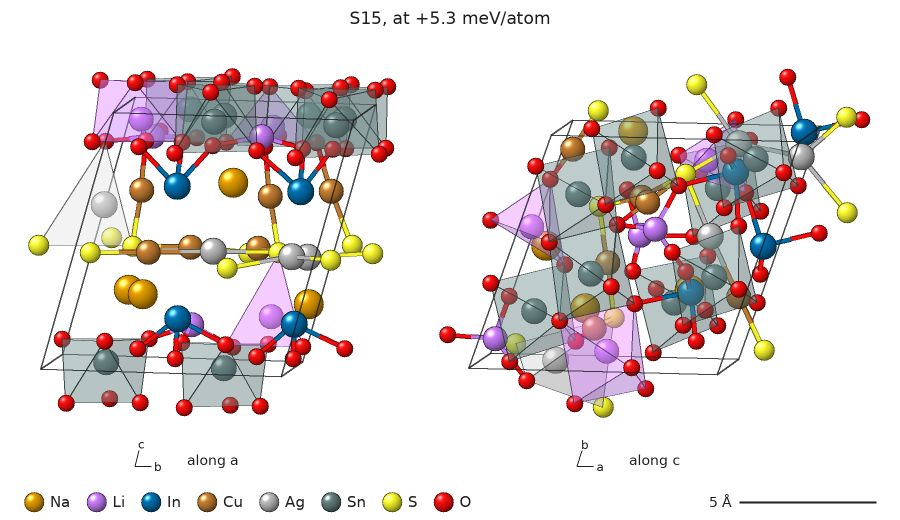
S15, at +5.3 meV/atom, seen along a (left) and along c (right), with its conventional cell outlined. Polyhedra are drawn round Li, Ag and Sn where four to nine neighbours enclose it, and the bonds of Na are left out.

S16, with 30 atoms in the cell that was calculated:
P1; a 5.399, b 9.131, c 9.317, α 68.8, β 89.2, γ 84.5
Na 0.931 0.540 0.112
Na 0.248 0.907 0.854
Li 0.397 0.461 0.286
Li 0.167 0.170 0.400
Li 0.705 0.076 0.932
In 0.530 0.841 0.515
In 0.632 0.468 0.814
Cu 0.321 0.630 0.444
Cu 0.534 0.850 0.230
Cu 0.001 0.865 0.305
Ag 0.817 0.608 0.427
Ag 0.066 0.752 0.619
Sn 0.659 0.213 0.223
Sn 0.170 0.218 0.053
Sn 0.173 0.261 0.707
Sn 0.674 0.232 0.555
S 0.709 0.733 0.799
S 0.227 0.730 0.170
O 0.003 0.093 0.254
O 0.536 0.090 0.444
O 0.513 0.084 0.109
O 0.822 0.353 0.023
O 0.749 0.364 0.331
O 0.314 0.337 0.174
O 0.505 0.121 0.751
O 0.045 0.118 0.913
O 0.023 0.129 0.600
O 0.823 0.389 0.653
O 0.290 0.380 0.843
O 0.346 0.391 0.512
Na has 5 S/O at 2.28–3.01 Å; Li has 3 or 4 S/O at 1.88–2.39 Å; In has 2 or 4 S/O at 2.06–2.63 Å; Cu has 2 S/O at 1.96–2.42 Å; Ag has 1 or 3 S/O at 2.32–3.20 Å (uncounted ones from 3.25); Sn has 6 O at 2.00–2.18 Å; Cu–Ag contacts of 2.50–2.60 Å; In–Cu contacts of 2.60 Å.
Volume 14.20 Å³/atom. Energy +5.7 meV/atom.
By those neighbours, the Na polyhedra share corners with one another and form chains; the Li polyhedra share corners with one another and form isolated groups; the In polyhedra share corners with one another and form isolated groups; the Cu polyhedra share corners with one another and form isolated groups; no two Ag share an anion; the Sn polyhedra share edges with one another and form sheets. All the bonds between cations and anions together form a three-dimensional network.

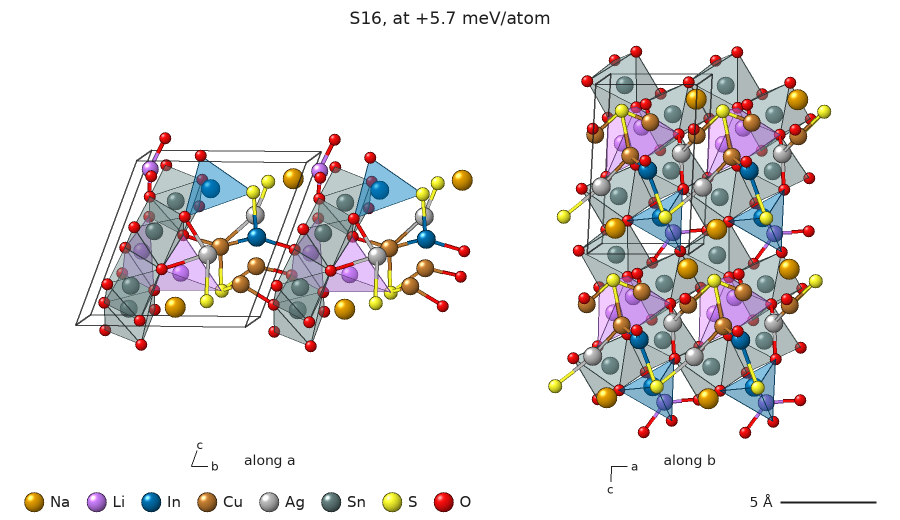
S16, at +5.7 meV/atom, seen along a (left) and along b (right), with its conventional cell outlined. Polyhedra are drawn round Li, In and Sn where four to nine neighbours enclose it, and the bonds of Na are left out.

The lowest state's formation energy from the elements is -1.431 eV per atom. It lies at +151.1 meV/atom against the lowest mixture of the competing phases that were tried. At 0 K in this potential, Na2Li3In2Cu3Ag2Sn4S2O12 is unstable against decomposition into In2O3, SnO2, InCuS2, Li2SnO3, Cu, Ag and Na3LiSn2O6. In this potential, at 100, 200, 300 and 450 K Na2Li3In2Cu3Ag2Sn4S2O12 is unstable, and would split into Ag, Cu, InCuS2, Li2SnO3, Na3LiSn2O6, NaInSnO4 and SnO2; at 600, 750 and 900 K it is unstable, and would split into Ag, Cu, InCuS2, Li2SnO3, NaCu5S3, NaInS2, NaInSnO4 and SnO2.
